# Isotope shifts of the vibrations: Ba5VSe4N2, polymorph S1

The nominal charges in Ba5VSe4N2 are Ba +2, V +4, Se -2 and N -3.

The modes are from r²SCAN+rVV10 with a Hubbard U of 5.05 eV on V, in our DFT code. The log of the vibrations tells of the spins and the U.

Changing an isotope changes the masses and leaves the force constants alone, so the shifts show which atoms each line belongs to. The dynamical matrix was built again from the force constants that were calculated for the vibrations at Γ, with each of the elements below in turn given another mass, and modes were paired by the overlap of their eigenvectors. A star marks a pair whose squared overlap is under 0.7, where the new mass mixes neighbouring modes and the shift means little. The masses are physical constants.

| Element | Usual mass (amu) | Substituted mass (amu) |
| --- | --- | --- |
| N | 14.007 | 15.000 |
| Se | 78.971 | 81.917 |
| Ba | 137.327 | 133.905 |

| cm⁻¹ | Symmetry | N's share (%), and shift with ¹⁵N (cm⁻¹) | Se's share (%), and shift with ⁸²Se (cm⁻¹) | Ba's share (%), and shift with ¹³⁴Ba (cm⁻¹) |
| --- | --- | --- | --- | --- |
| 31.2 | B | 2, -0.03 | 31, -0.18 | 61, 0.24 |
| 32.2 | A | 4, -0.05 | 22, -0.13 | 65, 0.26 |
| 33.8 | A | 1, -0.01 | 37, -0.23 | 62, 0.26 |
| 35.8 | B | 0, 0.00 | 36, -0.24 | 63, 0.28 |
| 42.8 | A | 2, -0.02 | 36, -0.29 | 61, 0.33 |
| 47.6 | A | 3, -0.05 | 33, -0.29 | 59, 0.35 |
| 48.2 | B | 0, 0.00 | 39, -0.35 | 60, 0.36 |
| 52.0 | A | 1, -0.01 | 36, -0.34 | 63, 0.41 |
| 55.2 | A | 1, -0.02 | 34, -0.35 | 63, 0.44 |
| 55.7 | B | 1, -0.02 | 40, -0.41 | 58, 0.40 |
| 60.3 | A | 0, -0.01 | 30, -0.34 | 69, 0.52 |
| 60.8 | B | 0, -0.01 | 30, -0.34 | 70, 0.53 |
| 63.6 | B | 1, -0.03 | 45, -0.53 | 51, 0.41 |
| 66.4 | A | 1, -0.02 | 25, -0.31 | 74, 0.62 |
| 68.9 | B | 2, -0.05 | 24, -0.31 | 71, 0.61 |
| 70.7 | A | 0, -0.01 | 33, -0.43 | 66, 0.58 |
| 72.2 | B | 1, -0.01 | 34, -0.46 | 65, 0.59 |
| 77.2 | A | 1, -0.02 | 31, -0.45 | 67, 0.65 |
| 77.3 | B | 1, -0.02 | 24, -0.33 | 75, 0.74 |
| 78.6 | A | 1, -0.03 | 25, -0.37 | 72, 0.72 |
| 79.6 | B | 0, -0.01 | 12, -0.18 | 87, 0.88 |
| 85.0 | B | 4, -0.11 | 21, -0.34 | 70, 0.75 |
| 87.7 | A | 1, -0.02 | 22, -0.36 | 76, 0.84 |
| 88.3 | B | 1, -0.03 | 31, -0.51 | 68, 0.76 |
| 89.2 | A | 1, -0.03 | 34, -0.57 | 63, 0.70 |
| 92.2 | A | 0, -0.01 | 17, -0.28 | 83, 0.97 |
| 95.7 | B | 1, -0.02 | 15, -0.27 | 83, 1.01 |
| 100.2 | B | 1, -0.04 | 14, -0.32 | 84, 1.04 |
| 101.9 | B | 1, -0.02 | 58, -1.02 | 41, 0.55 |
| 103.4 | A | 2, -0.10 | 60, -1.14 | 36, 0.47 |
| 103.8 | A | 2, -0.07 | 48, -0.92 | 47, 0.62 |
| 105.1 | B | 0, -0.01 | 64, -1.22 | 35, 0.47 |
| 107.8 | A | 19, -0.70 | 24, -0.42 | 32, 0.45 |
| 109.9 | B | 5, -0.20 | 53, -1.07 | 32, 0.44 |
| 112.0 | A | 0, -0.01 | 62, -1.26 | 37, 0.53 |
| 113.7 | B | 0, -0.01 | 63, -1.29 | 36, 0.53 |
| 115.6 | A | 0, -0.01 | 67, -1.39 | 32, 0.49 |
| 120.1 | A | 6, -0.25 | 26, -0.59 | 60, 0.91 |
| 120.1 | B | 0, -0.01 | 76, -1.65 | 23, 0.36 |
| 124.8 | B | 4, -0.16 | 54, -1.21 | 35, 0.57 |
| 126.5 | A | 1, -0.04 | 64, -1.44 | 34, 0.56 |
| 129.5 | A | 0, -0.02 | 60, -1.41 | 38, 0.63 |
| 129.9 | B | 0, -0.01 | 61, -1.42 | 39, 0.65 |
| 133.1 | B | 0, 0.00 | 60, -1.45 | 39, 0.67 |
| 133.6 | A | 0, 0.00 | 62, -1.50 | 38, 0.65 |
| 135.0 | A | 0, -0.01 | 62, -1.50 | 38, 0.65 |
| 137.3 | A | 2, -0.10 | 67, -1.67 | 20, 0.36 |
| 138.4 | B | 0, 0.00 | 67, -1.67 | 33, 0.59 |
| 145.0 | A | 1, -0.06 | 63, -1.65 | 36, 0.67 |
| 147.1 | B | 0, 0.00 | 67, -1.79 | 33, 0.61 |
| 152.7 | B | 1, -0.05 | 73, -2.02 | 23, 0.44 |
| 165.5 | A | 2, -0.12 | 68, -2.01 | 29, 0.62 |
| 192.2 | B | 26, -1.85 | 16, -0.61 | 20, 0.47 |
| 198.4 | B | 17, -1.11 | 28, -0.91 | 13, 0.34 |
| 202.3 | B | 82, -5.59 | 1, -0.03 | 3, 0.08 |
| 205.0 | A | 89, -6.14 | 2, -0.07 | 6, 0.17 |
| 227.8 | A | 16, -1.32 | 17, -0.70 | 7, 0.20 |
| 260.4 | A | 71, -6.37 | 1, -0.05 | 1, 0.03 |
| 273.5 | A | 55, -5.18 | 0, -0.01 | 1, 0.05 |
| 279.5 | B | 95, -8.97 | 1, -0.07 | 2, 0.06 |
| 323.6 | A | 59, -6.31 | 1, -0.06 | 1, 0.04 |
| 344.6 | A | 85, -9.64 | 0, -0.01 | 0, 0.01 |
| 358.0 | B | 83, -10.11 | 0, -0.01 | 0, 0.02 |
| 379.7 | B | 79, -10.32 | 0, -0.01 | 0, 0.01 |
| 396.4 | B | 23, -2.61 | 0, -0.01 | 1, 0.03 |
| 477.2 | A | 92, -14.74 | 0, -0.02 | 0, 0.02 |
| 505.5 | B | 90, -15.24 | 0, -0.02 | 0, 0.01 |
| 716.4 | B | 73, -17.55 | 0, -0.01 | 0, 0.01 |
| 737.9 | A | 78, -19.21 | 0, 0.00 | 0, 0.02 |

For a small change of mass, or a mode that the element dominates, and unless the mode mixes with a near one of its own symmetry, a shift is close to ω[√(1 − s(1 − m/m′)) − 1], where m and m′ are the two masses and s is the element's share of the kinetic energy. That is exact for a diatomic molecule, and for any mode to first order in the change of mass. For the mode at 738 cm⁻¹ (A) with ¹⁵N that is 737.9 × [√(1 − 0.778 × 0.0662) − 1] = -19.26 cm⁻¹, against -19.21 from the whole matrix. The shifts are harmonic, and leave out the change of volume and the disorder of a mixture of isotopes.

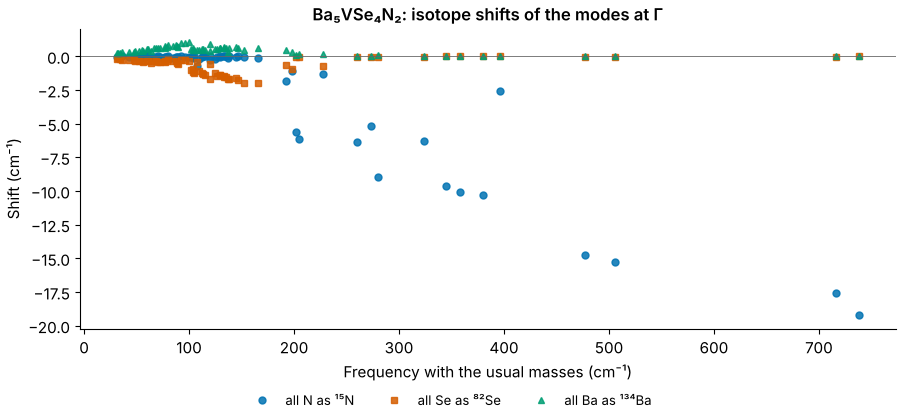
How far each real mode at Γ of polymorph S1 of Ba5VSe4N2 moves when all atoms of one element are given another isotope's mass.
